# Raman spectra of a single crystal: VCo5F20, polymorph S9

The nominal charges in VCo5F20 are V +5, Co +3 and F -1.

The modes are from r²SCAN+rVV10 with a Hubbard U of 4.9 eV on Co, and the response to a field from HSE06, in our DFT code. The log of the vibrations tells of the spins and the U.

A single crystal shows a mode's Raman tensor entry by entry. With the laser polarised along i and the analyser along j, a line's area goes as the square of the entry ij, summed over a degenerate mode's partners, times (ν₀ − ν)⁴ (n + 1)/ν, as in a powder. The tensors are those calculated for the Raman spectrum, in the Cartesian axes of the relaxed cell, and are printed in its log.

The largest area is that of the mode at 697 cm⁻¹ (A) in the geometry yy, where the squared entry is 3.9009 Å⁴/amu. With that as 100, at 532 nm and 300 K, the areas are:

| cm⁻¹ | Symmetry | xx | yy | zz | yz | xz | xy |
| --- | --- | --- | --- | --- | --- | --- | --- |
| 56.5 | A | 3.5 | 2.7 | 11.6 | 23.2 | 2.0 | 1.4 |
| 58.7 | A | 2.4 | 0.1 | 0.6 | 1.2 | 4.4 | 0.1 |
| 66.0 | A | 1.9 | 7.2 | 0.2 | 3.9 | 0.3 | 0.8 |
| 80.7 | A | 1.1 | 0.4 | 0.4 | 0.3 | 9.1 | 0.4 |
| 91.4 | A | 8.9 | 15.5 | 0.5 | 1.5 | 9.9 | 0.3 |
| 99.2 | A | 4.2 | 10.2 | 0.9 | 1.4 | 0.0 | 0.0 |
| 112.4 | A | 12.5 | 2.7 | 36.8 | 2.8 | 0.1 | 2.4 |
| 116.8 | A | 1.0 | 2.0 | 12.5 | 5.0 | 4.8 | 0.1 |
| 119.5 | A | 0.1 | 13.3 | 1.3 | 4.3 | 0.5 | 3.9 |
| 130.9 | A | 0.0 | 16.2 | 2.4 | 1.9 | 2.9 | 2.8 |
| 132.5 | A | 5.6 | 1.7 | 1.1 | 43.9 | 2.0 | 4.2 |
| 138.7 | A | 0.0 | 0.4 | 0.1 | 5.9 | 0.0 | 0.5 |
| 141.2 | A | 0.3 | 8.8 | 0.0 | 3.9 | 23.6 | 4.4 |
| 143.0 | A | 11.3 | 15.2 | 25.1 | 3.3 | 15.4 | 0.1 |
| 152.6 | A | 1.5 | 15.9 | 0.2 | 3.1 | 0.2 | 0.2 |
| 157.0 | A | 0.8 | 5.7 | 0.0 | 5.4 | 8.5 | 0.8 |
| 160.6 | A | 15.2 | 6.6 | 0.6 | 6.9 | 43.5 | 0.0 |
| 166.8 | A | 0.0 | 1.5 | 0.3 | 0.2 | 1.9 | 0.7 |
| 170.2 | A | 12.6 | 1.7 | 0.2 | 6.2 | 0.6 | 0.9 |
| 173.1 | A | 2.4 | 15.7 | 3.9 | 1.1 | 0.1 | 3.4 |
| 181.4 | A | 7.5 | 0.9 | 0.1 | 0.9 | 1.9 | 0.6 |
| 182.2 | A | 3.7 | 0.2 | 12.3 | 0.3 | 0.4 | 4.9 |
| 187.0 | A | 0.4 | 1.3 | 0.0 | 3.0 | 0.1 | 0.9 |
| 194.3 | A | 4.5 | 0.1 | 13.1 | 1.3 | 9.9 | 1.1 |
| 200.2 | A | 3.3 | 0.9 | 1.1 | 1.0 | 7.1 | 0.7 |
| 207.9 | A | 0.1 | 2.8 | 1.1 | 0.6 | 2.0 | 0.3 |
| 215.3 | A | 3.1 | 3.6 | 3.6 | 5.1 | 4.7 | 1.5 |
| 220.0 | A | 0.8 | 5.0 | 1.1 | 9.3 | 6.2 | 0.6 |
| 227.3 | A | 8.1 | 0.3 | 0.0 | 1.7 | 7.0 | 0.7 |
| 231.2 | A | 0.0 | 0.0 | 8.5 | 2.3 | 0.0 | 0.7 |
| 235.6 | A | 1.6 | 0.1 | 7.9 | 4.6 | 3.9 | 1.3 |
| 237.6 | A | 4.6 | 2.6 | 0.2 | 0.1 | 16.2 | 0.8 |
| 241.9 | A | 0.4 | 5.8 | 0.3 | 4.7 | 2.9 | 0.3 |
| 246.7 | A | 8.7 | 7.1 | 14.0 | 13.2 | 64.8 | 3.7 |
| 254.9 | A | 8.0 | 0.3 | 23.1 | 0.0 | 1.3 | 13.4 |
| 265.1 | A | 3.7 | 0.5 | 0.5 | 0.5 | 0.1 | 0.1 |
| 269.6 | A | 5.9 | 3.5 | 33.3 | 0.6 | 1.3 | 2.5 |
| 274.2 | A | 3.3 | 0.0 | 0.5 | 1.2 | 7.2 | 0.8 |
| 282.7 | A | 0.0 | 1.1 | 0.7 | 1.0 | 0.2 | 0.2 |
| 286.7 | A | 2.7 | 2.1 | 2.6 | 2.0 | 16.6 | 0.2 |
| 289.8 | A | 3.6 | 22.3 | 33.0 | 7.4 | 4.6 | 0.5 |
| 299.6 | A | 3.2 | 1.9 | 15.2 | 0.3 | 0.0 | 0.2 |
| 313.6 | A | 0.9 | 15.1 | 1.4 | 0.4 | 0.0 | 0.4 |
| 323.3 | A | 8.8 | 0.6 | 9.8 | 1.5 | 0.2 | 0.1 |
| 324.1 | A | 0.1 | 0.0 | 21.6 | 2.3 | 4.8 | 5.2 |
| 325.2 | A | 2.6 | 23.8 | 2.8 | 4.4 | 6.7 | 2.6 |
| 330.9 | A | 8.8 | 0.0 | 0.9 | 8.1 | 0.3 | 0.6 |
| 340.7 | A | 0.2 | 17.1 | 8.3 | 0.5 | 5.3 | 0.1 |
| 346.1 | A | 7.3 | 0.5 | 0.2 | 4.6 | 0.0 | 4.3 |
| 361.9 | A | 12.9 | 0.3 | 1.9 | 9.2 | 11.9 | 1.3 |
| 376.3 | A | 1.4 | 3.3 | 0.3 | 2.0 | 0.5 | 0.0 |
| 381.7 | A | 0.5 | 3.6 | 0.0 | 0.3 | 0.1 | 0.1 |
| 388.3 | A | 1.6 | 2.8 | 16.5 | 1.5 | 0.0 | 0.3 |
| 394.2 | A | 2.3 | 0.0 | 2.0 | 0.3 | 0.2 | 0.8 |
| 394.9 | A | 0.0 | 9.7 | 21.7 | 5.4 | 0.5 | 0.0 |
| 414.0 | A | 1.8 | 0.0 | 2.3 | 1.7 | 0.1 | 4.8 |
| 417.8 | A | 11.0 | 21.3 | 3.5 | 6.0 | 0.3 | 10.5 |
| 448.3 | A | 29.3 | 7.0 | 12.4 | 6.4 | 0.0 | 1.0 |
| 471.0 | A | 17.9 | 7.9 | 2.8 | 0.0 | 1.3 | 0.2 |
| 498.2 | A | 8.6 | 29.9 | 8.6 | 0.0 | 5.7 | 0.6 |
| 507.0 | A | 0.7 | 0.0 | 0.2 | 0.8 | 1.1 | 1.3 |
| 514.1 | A | 0.3 | 0.5 | 1.4 | 0.4 | 0.8 | 0.5 |
| 519.1 | A | 1.7 | 1.6 | 0.9 | 0.2 | 0.0 | 0.2 |
| 536.0 | A | 0.8 | 0.0 | 5.1 | 3.2 | 1.6 | 0.2 |
| 550.9 | A | 2.4 | 0.0 | 12.2 | 4.4 | 2.5 | 0.2 |
| 561.3 | A | 0.1 | 0.8 | 13.0 | 0.1 | 0.4 | 0.1 |
| 563.6 | A | 4.4 | 0.3 | 71.2 | 1.4 | 0.6 | 3.8 |
| 605.3 | A | 26.5 | 40.8 | 11.0 | 0.2 | 0.4 | 4.7 |
| 617.2 | A | 15.6 | 18.3 | 31.3 | 0.1 | 0.5 | 1.0 |
| 643.6 | A | 13.0 | 6.0 | 39.3 | 0.2 | 2.2 | 0.8 |
| 697.0 | A | 38.7 | 100.0 | 86.0 | 1.5 | 0.2 | 3.8 |
| 700.3 | A | 7.4 | 1.7 | 71.9 | 0.4 | 3.8 | 0.1 |
| 719.2 | A | 5.7 | 64.5 | 13.5 | 8.7 | 3.9 | 5.9 |
| 773.8 | A | 46.6 | 26.7 | 23.9 | 1.0 | 1.1 | 6.2 |
| 784.2 | A | 11.5 | 2.5 | 13.5 | 1.4 | 1.1 | 5.6 |

The polar modes' values are for transverse waves, and a geometry that makes a longitudinal or an oblique wave would shift them.

The Raman tensors are static ones, which hold for a laser well below the crystal's electronic transitions. On its k-mesh, r²SCAN+rVV10+U gives a gap of 2.53 eV and a smallest direct gap of 2.54 eV. The HSE06 run for the field gives a gap of 3.49 eV on its own mesh. The laser's 2.33 eV is 0.20 eV below the smallest calculated gap, where the approach to resonance can already strengthen some lines more than others.

These gaps are only a guide to where absorption starts, since semilocal functionals tend to make gaps too small, a k-mesh can miss the band edges, and excitons are left out. The modes' frequencies and symmetries don't depend on the laser, but the strengths are those of scattering far from resonance, and a spectrum measured with this laser may have different ones.

A band gap doesn't give the energies of any transitions within the d shell of Co, which can lie below it. One near the laser's energy could change the lines' strengths.

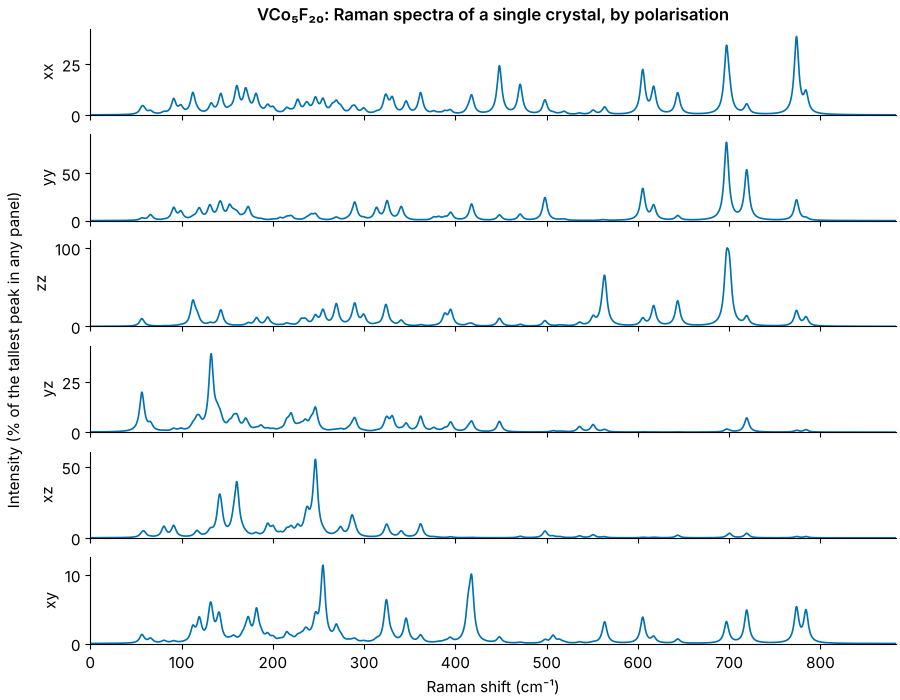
The Raman spectra of a single crystal of polymorph S9 of VCo5F20 at 532 nm and 300 K, with resonance left out. Each panel's two letters are the Cartesian axes along which the incoming and the scattered light are polarised, and each has its own scale. Lines are drawn 6 cm⁻¹ wide.
